# Work function: Sn5PbCO4, polymorph S52

The slabs' levels are VASP's, in r²SCAN+rVV10.

The nominal charges in Sn5PbCO4 are Sn +2, Pb +2, C -4 and O -2.

## Set-up

The slabs are cut from polymorph S52, as DFT relaxed it. The slabs are those of the surface energies, with the same indices.

As it is calculated here, without spin or U, the crystal is a metal, so it has a work function and no band edges. That is the energy from the Fermi level to the vacuum just outside a face.

## The (001) face

The slab has 44 atoms in 1 repeat of the crystal, and as cut is 11.2 Å thick. No thicker one was run in DFT.

This is VASP's electrostatic energy of an electron, averaged over planes, on the slab's own zero. Each pair is a height above the slab's middle in Å and the energy in eV.

```
−12.32 4.059; −11.82 4.059; −11.32 4.059; −10.82 4.059; −10.32 4.060; −9.82 4.061; −9.32 4.062; −8.82 4.062; −8.32 4.057; −7.82 4.032; −7.32 3.916; −6.82 3.424; −6.32 1.394; −5.82 −5.115; −5.32 −8.812; −4.82 −5.857; −4.32 −3.279; −3.82 −1.838; −3.32 −6.243; −2.82 −5.775; −2.32 −6.198; −1.82 −6.488; −1.32 −6.553; −0.82 −0.698; −0.32 2.198; 0.18 0.953; 0.68 −2.565; 1.18 −5.304; 1.68 −5.883; 2.18 −6.842; 2.68 −5.667; 3.18 −2.212; 3.68 −3.655; 4.18 −6.938; 4.68 −6.745; 5.18 −5.874; 5.68 −4.485; 6.18 −0.370; 6.68 3.128; 7.18 4.304; 7.68 4.636; 8.18 4.728; 8.68 4.753; 9.18 4.760; 9.68 4.763; 10.18 4.763; 10.68 4.764; 11.18 4.764; 11.68 4.764; 12.18 4.764
```

The vacuum level, read 1.5 Å from the cell's edge, is 4.059 eV below the slab and 4.764 above it. It changes by 0.001 eV over the next 0.7 Å inward.

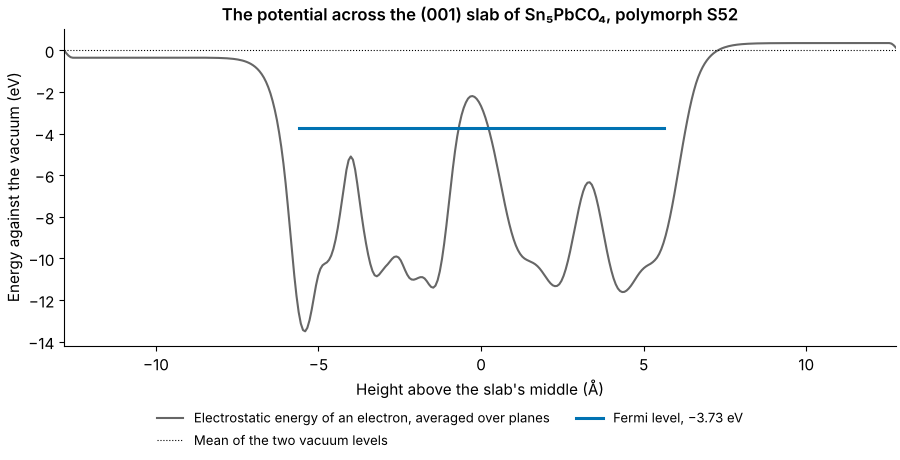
The potential across the (001) slab in r²SCAN+rVV10, with its Fermi level. The step at the cell's edge is the dipole correction.

At each point of the relaxation the driver returned the mean vacuum level and the Fermi level, in eV.

| Point | Vacuum | Fermi level | Difference |
| --- | --- | --- | --- |
| 1 | 4.369 | 0.782 | 3.587 |
| 2 | 4.411 | 0.677 | 3.734 |

```
 E-fermi :   0.6769     XC(G=0):  -5.9196     alpha+bet : -5.1055
```

The slab's Fermi level is 0.677 eV, so its work function is 3.38 and 4.09 eV below and above.

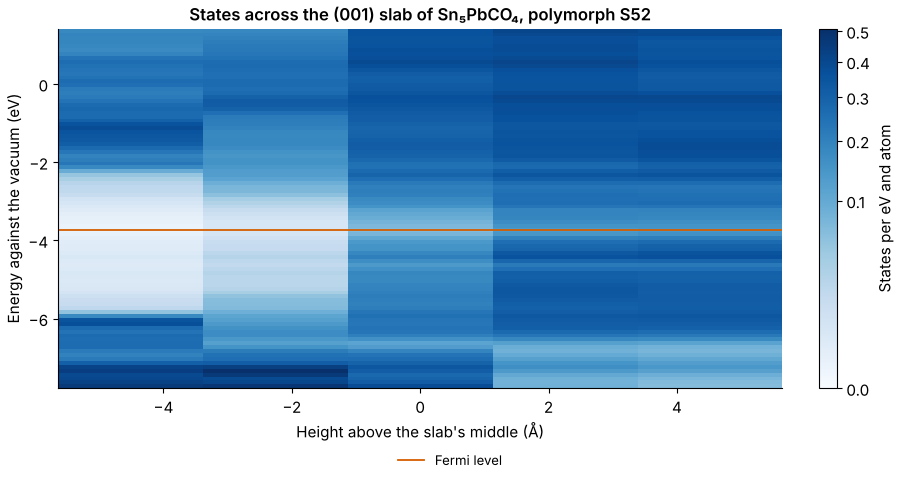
The density of states in slices across the (001) slab in r²SCAN+rVV10, counting only what lies within the atoms' spheres, with each atom shared between its two nearest slices. It comes from a 5×4×1 mesh with each level broadened by a Gaussian of 0.1 eV, so edges are blurred and a wide band can show false dips. The colour scale is stretched at its low end, so that faint states show.

To test the mesh, the starting geometry of (001) is run on 5×4×1 and on 6×5×1. The Fermi level and the planar averages, on each in turn:

```
 E-fermi :   0.7819     XC(G=0):  -5.9340     alpha+bet : -5.1053

−11.32 3.876; −9.82 3.876; −8.32 3.867; −6.82 3.199; −5.32 −8.995; −3.82 −1.693; −2.32 −6.204; −0.82 −0.599; 0.68 −2.456; 2.18 −6.727; 3.68 −3.401; 5.18 −5.754; 6.68 3.174; 8.18 4.827; 9.68 4.862; 11.18 4.862

 E-fermi :   0.8123     XC(G=0):  -5.9243     alpha+bet : -5.1053

−11.32 3.858; −9.82 3.867; −8.32 3.868; −6.82 3.205; −5.32 −8.989; −3.82 −1.689; −2.32 −6.200; −0.82 −0.595; 0.68 −2.453; 2.18 −6.713; 3.68 −3.381; 5.18 −5.751; 6.68 3.174; 8.18 4.826; 9.68 4.856; 11.18 4.850
```

The work function is 4.369 − (0.782) = 3.587 eV on the first, and 4.354 − (0.812) = 3.542 on the second.

## Result and limits

In r²SCAN+rVV10 the work function is 3.38 and 4.09 eV on the two sides of (001). On (001) a finer mesh changes it by 0.04 eV. Where a face was relaxed in DFT, its error bar adds that to its last step's change in quadrature, and leaves out the slab's thickness and the functional. The faces are clean and in vacuum. Water, adsorbates or another termination add dipoles, which would move these levels. Spin–orbit coupling is left out.
